# Growing a film: the amorphous limit and substrates: Ca2Mn2Al6Fe5HgO20, polymorph F1

The nominal charges in Ca2Mn2Al6Fe5HgO20 are Ca +2, Mn +3, Al +3, Fe +2, Hg +2 and O -2.

Five copies of S1, of 108 atoms each, were melted in the learned potential at 3200 K, which is superheated and no melting point, and held there for 8 ps. Each liquid was relaxed as it stood, and also cooled from 2400 to 640 K at 55 K/ps and then relaxed.

To melt it, the crystal was expanded and heated in steps. The slowest element's mean square displacement in each step, as the median of the five, and then in each held liquid over its second half:
```
1200 K  0.22 Å²
1600 K  0.47 Å²
2000 K  1.02 Å²
2500 K  1.93 Å²
3200 K  5.27 Å²
in the liquids: 10.1 9.6 7.6 7.7 7.7 Å²
```

Energies in meV/atom at 0 K. Strongest Bragg peak (S1 has 0.84; above 0.5 not counted as a glass). Share of the nominal anions bonded to another one.
```
melt  quench   E - E(S1)  V/V(S1)  Bragg peak  paired anions
   1  at once     +173.6     1.15        0.15           0.00
   2  at once     +174.3     1.08        0.21           0.00
   3  at once     +188.0     1.11        0.18           0.00
   4  at once     +183.7     1.14        0.27           0.00
   5  at once     +191.8     1.14        0.19           0.00
   1  cooled      +116.1     1.06        0.20           0.00
   2  cooled      +126.5     1.09        0.20           0.00
   3  cooled      +128.4     1.09        0.16           0.00  not fully relaxed
   4  cooled      +122.7     1.13        0.18           0.00
   5  cooled      +128.0     1.14        0.34           0.00
at once: 5 glasses, lowest +173.6, mean +182.3, standard deviation 8.1
cooled: 5 glasses, lowest +116.1, mean +124.3, standard deviation 5.1
```

The samples are small and were cooled in picoseconds, so a real amorphous film would lie lower, and the limit is an upper bound. The standard deviation is between melts, and leaves out the error of the potential. Only lattices were compared, with nothing calculated of the interface or of reactions at it. Matches in large cells often arise by chance.

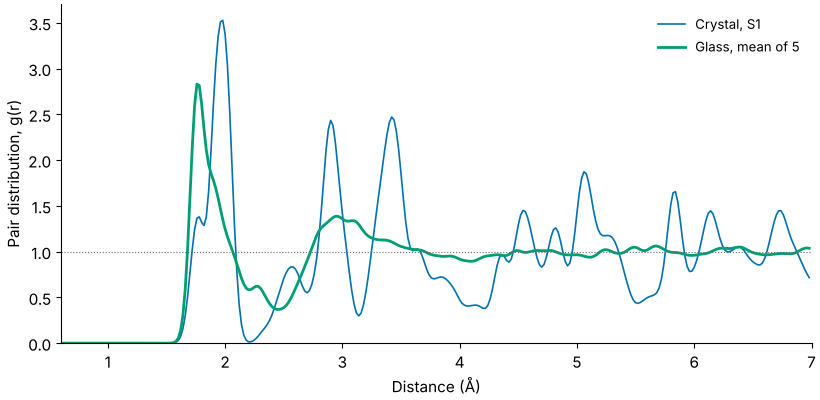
The pair distribution of all atoms in S1 and in the cooled glasses, broadened by 0.05 Å.

Each close polymorph's matches follow. Planes are indexed in the conventional cell on the first line, and a positive strain stretches the film.

```
F1: P1, a b c 5.789 5.832 14.300, angles 99.3 90.2 119.3, from DFT, at this ordering's positions with shared sites taken as one
substrate  face        film plane  cells, film:substrate  area (Å²)  film's strains (%)
Au         (1 1 1)     (0 0 1)                       1:4       29.2  +0.33 -1.24
MgO        (1 1 1)     (0 0 1)                       1:4       30.4  +2.37 +0.77
MgAl2O4    (1 1 1)     (0 0 1)                       1:1       28.2  -1.41 -2.95
Ge         (0 0 1)     (0 1 -1)                      1:5       79.9  -0.85 -2.32
GaAs       (0 0 1)     (0 1 -1)                      1:5       79.8  -0.93 -2.40
KTaO3      (0 0 1)     (0 1 -1)                      1:5       79.3  -1.25 -2.72
substrates that match: 7 of 29, the first 6 shown
```

Those substrates' conventional cells, in Å, as relaxed in r²SCAN+rVV10:
```
Au       Fm-3m     4.103 4.103 4.103
MgO      Fm-3m     4.187 4.187 4.187
MgAl2O4  Fd-3m     8.064 8.064 8.064
Ge       Fd-3m     5.654 5.654 5.654
GaAs     F-43m     5.649 5.649 5.649
KTaO3    Pm-3m     3.982 3.982 3.982
```
